# The vibrations of Li4MgN2O8

The nominal charges in Li4MgN2O8 are Li +1, Mg +2, N +5 and O -2. These are the harmonic vibrations of its low states, in a learned interatomic potential.

## S1, at 0.0 meV/atom

Harmonic phonons, in a supercell of 120 atoms: the mean frequency is 15.15 THz and the highest 47.13 THz.
This small supercell only interpolates most wave vectors, so imaginary modes in it are weak evidence of instability. They came out at q = (0, 0.5, 0.5), 1.88i THz (its cell is too large to follow); q = (0, 0.5, 0), 1.24i THz (its cell is too large to follow).
On the mesh, 0.3% of the modes came out below 0.3i THz. Imaginary modes count as real in what follows.
The zero-point energy is 94.0 meV/atom. The vibrational free energy is 71.1 meV/atom at 300 K and -109.1 at 900 K, with entropies of 1.98 and 4.66 k per atom.

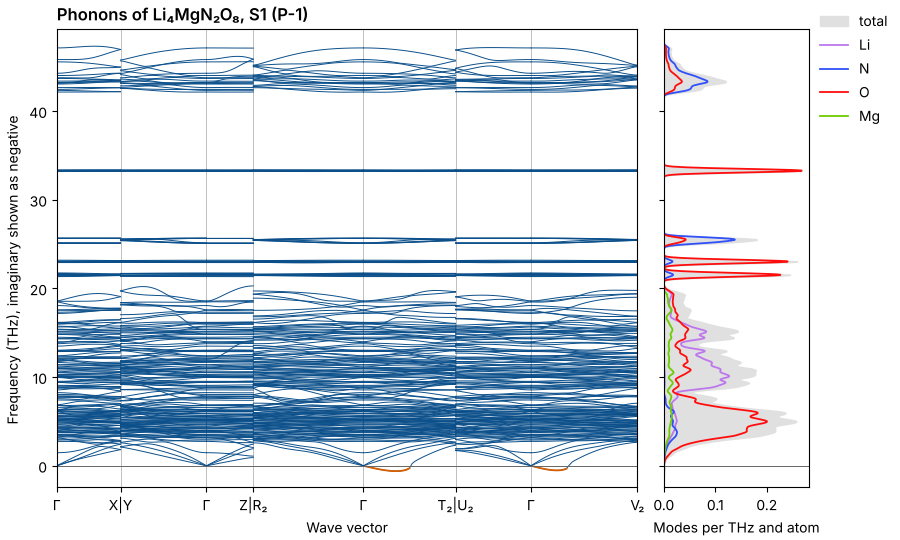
The phonon dispersion of S1, the lowest state, and its density of states by element, from finite displacements in a supercell of 960 atoms in the learned potential, with no splitting of longitudinal and transverse optical modes at Γ. A branch dips to 0.61i THz, but only where it is interpolated: at the wave vectors that the supercell holds, none is imaginary. The search's smaller supercell had given 1.88i THz at q = (0, 0.5, 0.5), which this one doesn't bear out. The top tenth of the frequency range, which ends near 47.4 THz, is 70% N and 29% O by kinetic energy, and the lowest 15% of the modes are 73% O.

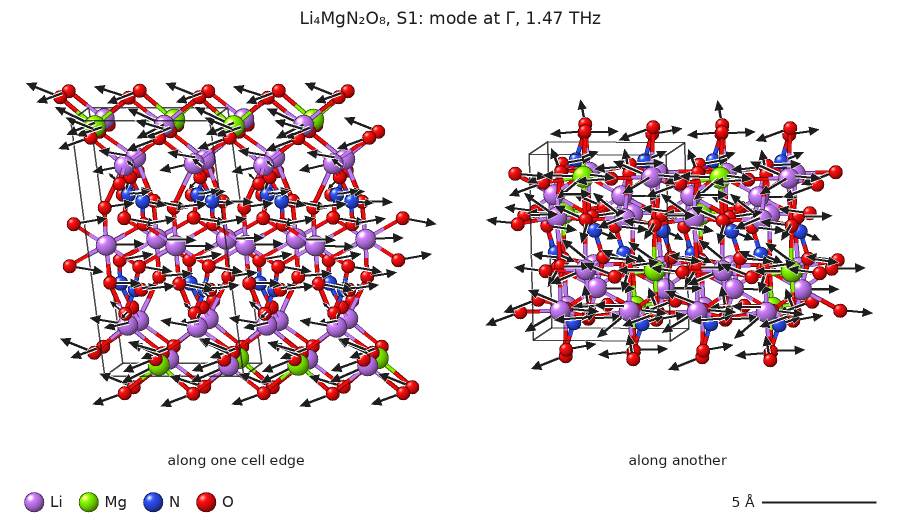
The lowest optical mode at Γ, in S1: 1.47 THz (49 cm⁻¹). By kinetic energy it is 59% O, 18% Li and 17% Mg. The arrows give the atoms' displacements, much enlarged and seen along two edges of the cell. Those under 15% of the largest are left out.

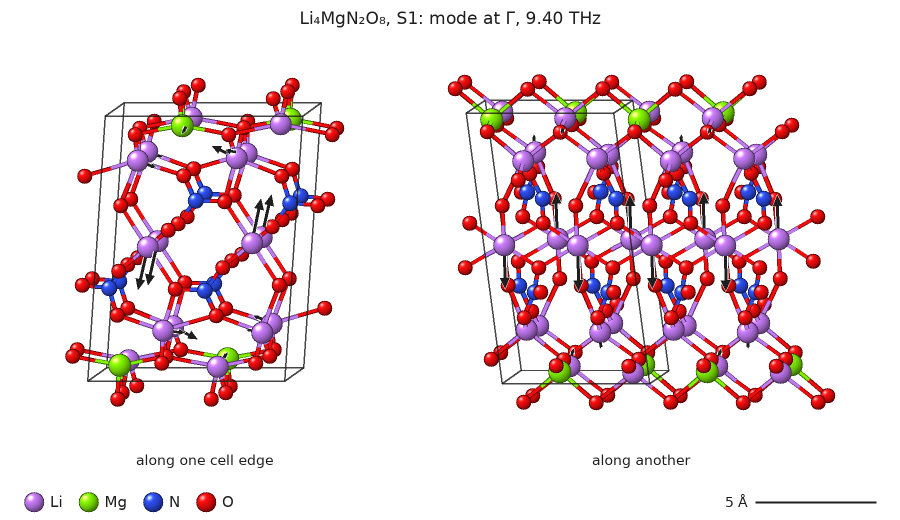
The mode at Γ in which Li carries most of the motion, in S1: 9.40 THz (313 cm⁻¹). By kinetic energy it is 91% Li. The arrows give the atoms' displacements, much enlarged and seen along two edges of the cell. Those under 15% of the largest are left out.

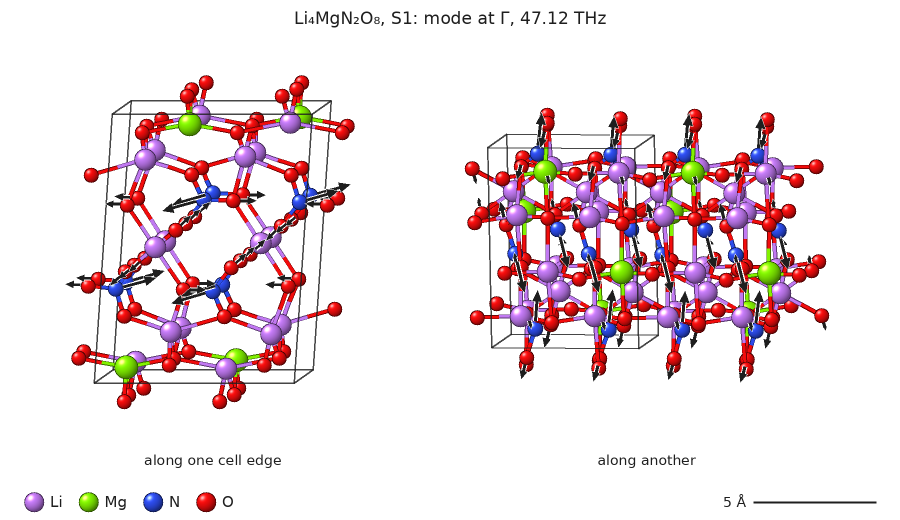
The highest mode at Γ, in S1: 47.12 THz (1572 cm⁻¹). By kinetic energy it is 70% N and 30% O. The arrows give the atoms' displacements, much enlarged and seen along two edges of the cell. Those under 15% of the largest are left out.

## S40, at +7.6 meV/atom

Harmonic phonons, in a supercell of 120 atoms: the mean frequency is 15.30 THz and the highest 46.67 THz.
This small supercell only interpolates most wave vectors, so imaginary modes in it are weak evidence of instability. They came out at q = (0, 0.5, 0.5), 2.22i THz; q = (0, 0.5, 0), 2.16i THz.
On the mesh, 0.4% of the modes came out below 0.3i THz. Imaginary modes count as real in what follows.
The zero-point energy is 95.0 meV/atom. The vibrational free energy is 71.7 meV/atom at 300 K and -108.3 at 900 K, with entropies of 1.98 and 4.65 k per atom.

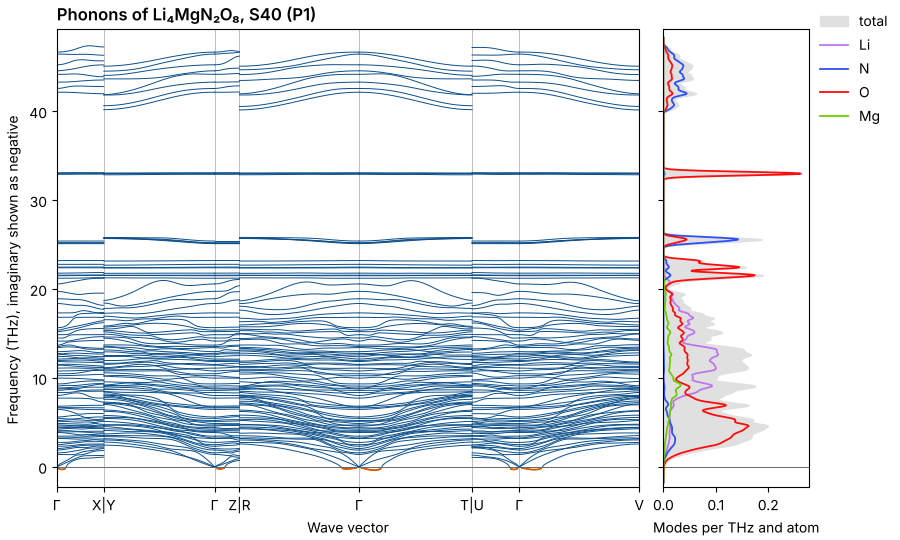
The phonon dispersion of S40, at +7.6 meV/atom, and its density of states by element, from finite displacements in a supercell of 1440 atoms in the learned potential, with no splitting of longitudinal and transverse optical modes at Γ. A branch dips to 0.37i THz, but only where it is interpolated: at the wave vectors that the supercell holds, none is imaginary. The search's smaller supercell had given 2.22i THz at q = (0, 0.5, 0.5), which this one doesn't bear out. The top tenth of the frequency range, which ends near 47.4 THz, is 70% N and 30% O by kinetic energy, and the lowest 15% of the modes are 77% O.

## S43, at +8.6 meV/atom

Harmonic phonons, in a supercell of 120 atoms: the mean frequency is 15.23 THz and the highest 47.25 THz.
This small supercell only interpolates most wave vectors, so imaginary modes in it are weak evidence of instability. They came out at q = (0, 0.5, 0), 1.64i THz; q = (0, 0.5, 0.5), 1.60i THz.
On the mesh, 0.3% of the modes came out below 0.3i THz. Imaginary modes count as real in what follows.
The zero-point energy is 94.5 meV/atom. The vibrational free energy is 70.8 meV/atom at 300 K and -110.6 at 900 K, with entropies of 2.00 and 4.67 k per atom.

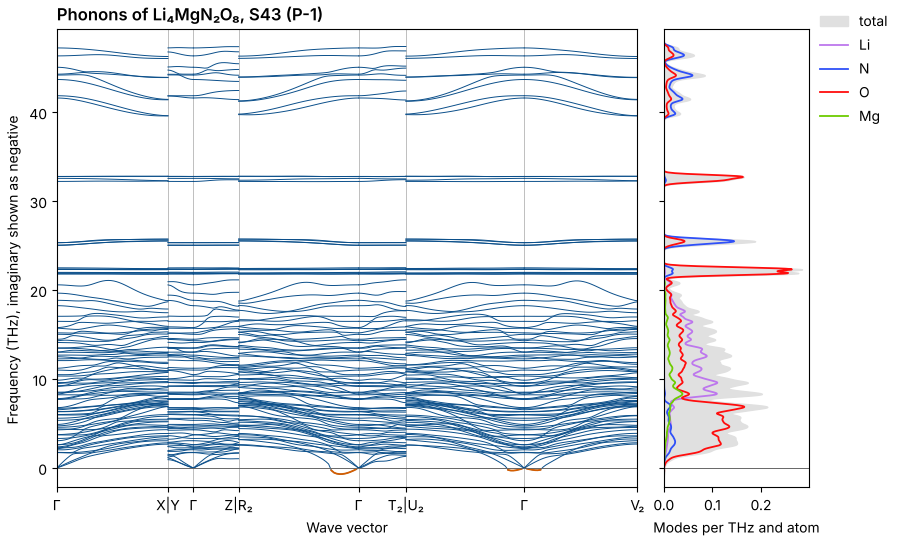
The phonon dispersion of S43, at +8.6 meV/atom, and its density of states by element, from finite displacements in a supercell of 1440 atoms in the learned potential, with no splitting of longitudinal and transverse optical modes at Γ. A branch dips to 0.69i THz, but only where it is interpolated: at the wave vectors that the supercell holds, none is imaginary. The search's smaller supercell had given 1.64i THz at q = (0, 0.5, 0), which this one doesn't bear out. The top tenth of the frequency range, which ends near 47.5 THz, is 69% N and 31% O by kinetic energy, and the lowest 15% of the modes are 78% O.
